# Inelastic neutron scattering: KRbV3AgO9, polymorph F1

The nominal charges in KRbV3AgO9 are K +1, Rb +1, V +5, Ag +1 and O -2.

The phonons here are calculated in the learned interatomic potential that was used for the structure search.

A neutron that creates a phonon loses that phonon's energy, so the scattering at each momentum transfer Q maps the spectrum. For one mode of angular frequency ω and eigenvector e, the strength is |Σ b·exp(−Q·U·Q/2)·(Q·e)/√m|²·(n + 1)·ħ/(2ω). Σ runs over the primitive cell's N atoms, b is the natural element's coherent scattering length in pymatgen's table, U the atom's mean square displacement, m its mass and n the mode's occupation. The dynamical matrix is taken at Q with the atoms' positions in its phases, so e already holds the phase factor through which the atoms interfere. S(Q, E) is the sum of the strengths in an energy bin, averaged over the directions of Q, and divided by N and by the bin's width. Modes under 0.1 THz are left out.

Polymorph F1 is an ensemble of orderings. This covers ordering F1-1 (C2/c, 60 atoms), ordering F1-3 (P1, 60 atoms) and ordering F1-11 (C2, 60 atoms), which stand for 81%, 14% and 5% of its weight at 300 K, each for itself and for any uncalculated orderings that are assigned to it.

## Ordering F1-1

The phonons are the learned potential's, from a supercell of 2700 atoms. In each of 40 shells of Q, 0.25 1/Å thick, 100 vectors were drawn at random. The table gives S(Q, E) in thousandths of fm² per meV and atom, averaged over ranges of Q in 1/Å. Empty rows are skipped. Below the optical modes the scattering comes from few of the vectors, and is the least sure. Warming fills the low modes, but its thermal factor also weakens every one-phonon line, so the warm spectrum can lie under the cold one at high energies.

| Energy (meV) | 20 K, Q 0 to 2 | 20 K, Q 2 to 4 | 20 K, Q 4 to 6 | 20 K, Q 6 to 8 | 20 K, Q 8 to 10 | 300 K, Q 2 to 10 |
| --- | --- | --- | --- | --- | --- | --- |
| 0.0 to 2.6 | 0.2 | 10.2 | 21.3 | 40.4 | 65.2 | 136.5 |
| 2.6 to 5.2 | 2.6 | 49.2 | 131.2 | 227.0 | 304.2 | 409.6 |
| 5.2 to 7.8 | 2.8 | 44.7 | 120.0 | 198.9 | 281.8 | 266.3 |
| 7.8 to 10.4 | 3.3 | 50.5 | 124.1 | 214.4 | 309.4 | 225.4 |
| 10.4 to 13.0 | 2.8 | 38.7 | 94.9 | 160.0 | 234.9 | 144.4 |
| 13.0 to 15.6 | 2.6 | 29.9 | 71.5 | 121.6 | 181.1 | 97.4 |
| 15.6 to 18.2 | 2.0 | 23.4 | 55.4 | 98.0 | 135.0 | 68.0 |
| 18.2 to 20.8 | 2.2 | 19.1 | 46.9 | 81.9 | 115.3 | 51.4 |
| 20.8 to 23.5 | 2.6 | 21.6 | 54.8 | 88.4 | 122.2 | 50.2 |
| 23.5 to 26.1 | 1.6 | 12.6 | 30.2 | 52.5 | 71.7 | 25.6 |
| 26.1 to 28.7 | 3.4 | 22.4 | 58.2 | 93.5 | 133.1 | 44.1 |
| 28.7 to 31.3 | 2.4 | 16.8 | 43.2 | 70.8 | 99.9 | 34.8 |
| 31.3 to 33.9 | 0.8 | 4.4 | 10.7 | 18.7 | 23.8 | 8.9 |
| 33.9 to 36.5 | 0.6 | 3.2 | 7.9 | 12.5 | 19.3 | 6.4 |
| 36.5 to 39.1 | 0.6 | 3.6 | 7.4 | 12.5 | 17.4 | 6.0 |
| 39.1 to 41.7 | 2.5 | 10.8 | 26.3 | 49.2 | 71.5 | 21.0 |
| 41.7 to 44.3 | 3.5 | 15.4 | 37.1 | 64.2 | 87.1 | 26.6 |
| 44.3 to 46.9 | 3.5 | 15.3 | 38.6 | 69.4 | 91.2 | 26.3 |
| 46.9 to 49.5 | 0.3 | 1.2 | 3.1 | 7.0 | 8.3 | 2.3 |
| 59.9 to 62.5 | 0.4 | 2.3 | 5.6 | 11.0 | 12.6 | 4.0 |
| 62.5 to 65.2 | 0.4 | 2.4 | 5.9 | 9.3 | 14.0 | 4.0 |
| 65.2 to 67.8 | 0.3 | 1.5 | 3.4 | 6.1 | 7.8 | 2.4 |
| 67.8 to 70.4 | 0.3 | 1.9 | 4.9 | 8.2 | 11.3 | 3.5 |
| 78.2 to 80.8 | 0.0 | 0.5 | 1.7 | 3.1 | 4.7 | 1.4 |
| 80.8 to 83.4 | 0.0 | 0.7 | 1.7 | 2.8 | 4.1 | 1.3 |
| 83.4 to 86.0 | 0.0 | 0.5 | 1.0 | 1.8 | 3.5 | 0.9 |
| 86.0 to 88.6 | 0.0 | 0.4 | 1.3 | 1.6 | 3.2 | 0.9 |
| 88.6 to 91.2 | 0.0 | 0.5 | 1.3 | 2.2 | 3.2 | 1.0 |
| 91.2 to 93.8 | 0.0 | 0.6 | 1.6 | 1.9 | 3.0 | 1.0 |
| 93.8 to 96.4 | 0.0 | 0.7 | 1.8 | 2.7 | 4.0 | 1.3 |
| 96.4 to 99.0 | 0.1 | 0.8 | 2.0 | 3.4 | 4.8 | 1.5 |
| 99.0 to 101.6 | 0.2 | 1.2 | 3.0 | 5.5 | 8.1 | 2.4 |
| 101.6 to 104.2 | 0.1 | 1.1 | 2.7 | 5.1 | 7.9 | 2.2 |
| 104.2 to 106.9 | 0.2 | 1.1 | 2.9 | 5.5 | 8.6 | 2.3 |
| 106.9 to 109.5 | 0.0 | 0.2 | 0.4 | 0.9 | 1.1 | 0.3 |
| 109.5 to 112.1 | 0.0 | 0.4 | 0.9 | 1.3 | 2.0 | 0.5 |
| 112.1 to 114.7 | 0.5 | 2.5 | 6.3 | 11.4 | 15.2 | 4.3 |
| 114.7 to 117.3 | 0.9 | 4.6 | 11.7 | 20.2 | 28.4 | 7.4 |
| 117.3 to 119.9 | 0.7 | 3.6 | 9.4 | 17.0 | 24.0 | 5.9 |
| 119.9 to 122.5 | 0.2 | 1.2 | 3.3 | 5.5 | 7.1 | 1.9 |
| 122.5 to 125.1 | 0.1 | 0.6 | 1.4 | 2.6 | 3.6 | 0.9 |
| 125.1 to 127.7 | 0.0 | 0.0 | 0.0 | 0.0 | 0.0 | 0.0 |

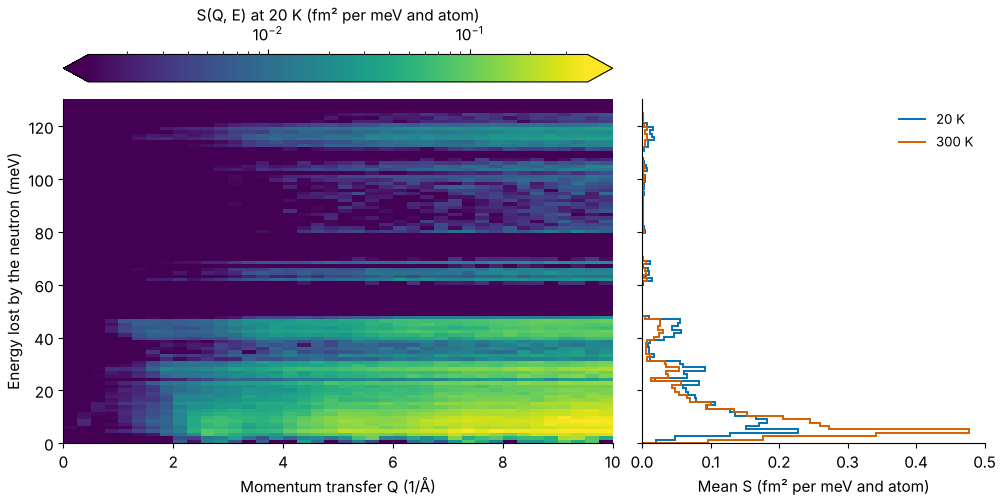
The coherent one-phonon scattering by a powder of ordering F1-1 at 20 K (left, on a logarithmic scale), and its mean over Q from 2 to 10 1/Å at two temperatures (right). The speckle comes from sampling 100 vectors in each shell of Q.

These are the peaks of the mean spectrum at 20 K. A peak is a bin, 1.30 meV wide, that stands over three combined standard errors above the dip between it and any higher one. The search starts after the first bin that lies wholly above 0.1 THz, and at most the ten highest are listed.

| Energy (meV) | THz | S (fm² per meV and atom) | Standard error of S over ten batches of directions |
| --- | --- | --- | --- |
| 4.6 | 1.10 | 0.2279 | ±0.0034 |
| 8.5 | 2.05 | 0.1825 | ±0.0019 |
| 15.0 | 3.62 | 0.1065 | ±0.0021 |
| 22.8 | 5.51 | 0.0833 | ±0.0013 |
| 28.0 | 6.77 | 0.0922 | ±0.0018 |
| 33.2 | 8.03 | 0.0178 | ±0.0006 |
| 42.4 | 10.24 | 0.0576 | ±0.0010 |
| 46.3 | 11.19 | 0.0552 | ±0.0009 |
| 115.3 | 27.88 | 0.0176 | ±0.0002 |
| 119.2 | 28.83 | 0.0157 | ±0.0003 |

## Ordering F1-3

The phonons are the learned potential's, from a supercell of 2700 atoms. In each of 40 shells of Q, 0.25 1/Å thick, 100 vectors were drawn at random. The table gives S(Q, E) in thousandths of fm² per meV and atom, averaged over ranges of Q in 1/Å. Empty rows are skipped. Below the optical modes the scattering comes from few of the vectors, and is the least sure. Warming fills the low modes, but its thermal factor also weakens every one-phonon line, so the warm spectrum can lie under the cold one at high energies.

| Energy (meV) | 20 K, Q 0 to 2 | 20 K, Q 2 to 4 | 20 K, Q 4 to 6 | 20 K, Q 6 to 8 | 20 K, Q 8 to 10 | 300 K, Q 2 to 10 |
| --- | --- | --- | --- | --- | --- | --- |
| 0.0 to 2.6 | 2.1 | 10.7 | 45.1 | 29.4 | 71.8 | 178.6 |
| 2.6 to 5.2 | 2.2 | 50.8 | 135.8 | 218.2 | 302.2 | 409.7 |
| 5.2 to 7.8 | 2.7 | 46.2 | 119.8 | 195.9 | 277.8 | 264.5 |
| 7.8 to 10.4 | 3.1 | 48.5 | 124.0 | 210.4 | 298.0 | 218.4 |
| 10.4 to 13.0 | 3.0 | 37.2 | 92.5 | 161.1 | 229.3 | 138.9 |
| 13.0 to 15.6 | 2.5 | 29.3 | 72.4 | 127.0 | 171.6 | 95.2 |
| 15.6 to 18.2 | 2.3 | 23.8 | 57.3 | 104.4 | 143.2 | 69.8 |
| 18.2 to 20.8 | 2.0 | 19.7 | 47.1 | 80.4 | 109.6 | 50.2 |
| 20.8 to 23.4 | 2.7 | 19.7 | 50.2 | 86.3 | 118.0 | 47.7 |
| 23.4 to 26.0 | 1.8 | 13.1 | 35.4 | 59.4 | 78.3 | 28.4 |
| 26.0 to 28.6 | 3.2 | 21.8 | 55.4 | 93.6 | 123.8 | 41.6 |
| 28.6 to 31.2 | 2.1 | 14.7 | 37.8 | 63.4 | 87.4 | 30.0 |
| 31.2 to 33.8 | 1.0 | 7.3 | 17.3 | 29.9 | 42.5 | 14.5 |
| 33.8 to 36.4 | 0.5 | 3.0 | 7.8 | 13.7 | 16.9 | 6.1 |
| 36.4 to 39.0 | 0.7 | 3.7 | 8.9 | 13.3 | 19.6 | 6.6 |
| 39.0 to 41.6 | 2.3 | 10.4 | 26.6 | 46.0 | 65.2 | 19.7 |
| 41.6 to 44.2 | 3.6 | 15.8 | 38.8 | 67.8 | 93.6 | 27.6 |
| 44.2 to 46.8 | 3.7 | 16.3 | 38.3 | 66.1 | 94.8 | 25.9 |
| 46.8 to 49.4 | 0.3 | 1.3 | 3.6 | 5.7 | 8.5 | 2.2 |
| 59.8 to 62.4 | 0.5 | 2.5 | 5.8 | 10.2 | 15.1 | 4.1 |
| 62.4 to 65.0 | 0.4 | 2.1 | 4.6 | 8.5 | 12.1 | 3.4 |
| 65.0 to 67.6 | 0.4 | 2.0 | 4.6 | 8.7 | 11.2 | 3.4 |
| 67.6 to 70.2 | 0.3 | 1.5 | 4.4 | 7.3 | 10.5 | 3.1 |
| 78.0 to 80.6 | 0.0 | 0.5 | 1.4 | 2.4 | 3.6 | 1.1 |
| 80.6 to 83.2 | 0.0 | 0.7 | 2.1 | 2.5 | 3.9 | 1.3 |
| 83.2 to 85.8 | 0.0 | 0.5 | 1.3 | 2.3 | 3.3 | 1.0 |
| 85.8 to 88.4 | 0.0 | 0.4 | 1.1 | 2.2 | 2.8 | 0.9 |
| 88.4 to 91.0 | 0.0 | 0.4 | 1.0 | 2.2 | 3.2 | 0.9 |
| 91.0 to 93.6 | 0.0 | 0.5 | 1.3 | 2.4 | 3.3 | 1.0 |
| 93.6 to 96.2 | 0.0 | 0.6 | 1.3 | 2.5 | 3.3 | 1.0 |
| 96.2 to 98.8 | 0.1 | 0.6 | 1.9 | 3.3 | 4.4 | 1.3 |
| 98.8 to 101.4 | 0.1 | 1.0 | 3.1 | 5.2 | 7.5 | 2.2 |
| 101.4 to 104.0 | 0.1 | 1.1 | 3.0 | 5.5 | 7.8 | 2.2 |
| 104.0 to 106.6 | 0.2 | 1.2 | 3.2 | 6.0 | 8.2 | 2.4 |
| 106.6 to 109.2 | 0.0 | 0.2 | 0.5 | 1.0 | 1.2 | 0.4 |
| 109.2 to 111.8 | 0.0 | 0.1 | 0.3 | 0.5 | 0.9 | 0.2 |
| 111.8 to 114.4 | 0.4 | 2.3 | 5.9 | 10.8 | 15.7 | 4.1 |
| 114.4 to 117.0 | 0.9 | 4.6 | 11.2 | 20.1 | 29.7 | 7.3 |
| 117.0 to 119.6 | 0.7 | 4.0 | 9.8 | 16.3 | 24.1 | 5.9 |
| 119.6 to 122.2 | 0.3 | 1.6 | 4.0 | 6.5 | 10.3 | 2.4 |
| 122.2 to 124.8 | 0.1 | 0.6 | 1.5 | 2.5 | 3.7 | 0.9 |
| 124.8 to 127.4 | 0.0 | 0.0 | 0.1 | 0.1 | 0.1 | 0.0 |

These are the peaks of the mean spectrum at 20 K. A peak is a bin, 1.30 meV wide, that stands over three combined standard errors above the dip between it and any higher one. The search starts after the first bin that lies wholly above 0.1 THz, and at most the ten highest are listed.

| Energy (meV) | THz | S (fm² per meV and atom) | Standard error of S over ten batches of directions |
| --- | --- | --- | --- |
| 4.6 | 1.10 | 0.2076 | ±0.0047 |
| 8.5 | 2.04 | 0.1729 | ±0.0026 |
| 21.5 | 5.19 | 0.0727 | ±0.0010 |
| 28.0 | 6.76 | 0.0882 | ±0.0013 |
| 43.6 | 10.53 | 0.0549 | ±0.0007 |
| 61.8 | 14.93 | 0.0111 | ±0.0003 |
| 65.7 | 15.87 | 0.0109 | ±0.0002 |
| 68.3 | 16.50 | 0.0084 | ±0.0001 |
| 115.1 | 27.82 | 0.0193 | ±0.0003 |
| 119.0 | 28.76 | 0.0150 | ±0.0002 |

## Ordering F1-11

The phonons are the learned potential's, from a supercell of 2700 atoms. In each of 40 shells of Q, 0.25 1/Å thick, 100 vectors were drawn at random. The table gives S(Q, E) in thousandths of fm² per meV and atom, averaged over ranges of Q in 1/Å. Empty rows are skipped. Below the optical modes the scattering comes from few of the vectors, and is the least sure. Warming fills the low modes, but its thermal factor also weakens every one-phonon line, so the warm spectrum can lie under the cold one at high energies.

| Energy (meV) | 20 K, Q 0 to 2 | 20 K, Q 2 to 4 | 20 K, Q 4 to 6 | 20 K, Q 6 to 8 | 20 K, Q 8 to 10 | 300 K, Q 2 to 10 |
| --- | --- | --- | --- | --- | --- | --- |
| 0.0 to 2.6 | 0.3 | 14.3 | 26.1 | 54.9 | 67.2 | 172.1 |
| 2.6 to 5.2 | 2.6 | 50.3 | 139.3 | 234.7 | 310.8 | 414.5 |
| 5.2 to 7.8 | 2.8 | 45.4 | 118.1 | 198.6 | 280.6 | 265.1 |
| 7.8 to 10.4 | 3.1 | 49.0 | 121.4 | 207.1 | 305.6 | 217.9 |
| 10.4 to 13.0 | 2.8 | 37.6 | 93.8 | 156.1 | 230.6 | 139.7 |
| 13.0 to 15.7 | 2.4 | 28.6 | 67.4 | 118.4 | 167.3 | 89.7 |
| 15.7 to 18.3 | 2.3 | 23.6 | 56.9 | 98.3 | 138.0 | 67.9 |
| 18.3 to 20.9 | 2.0 | 19.4 | 47.5 | 82.0 | 117.3 | 51.8 |
| 20.9 to 23.5 | 2.1 | 17.9 | 44.5 | 71.9 | 99.8 | 42.4 |
| 23.5 to 26.1 | 2.1 | 15.9 | 39.7 | 67.0 | 91.1 | 33.1 |
| 26.1 to 28.7 | 3.3 | 22.3 | 56.7 | 94.1 | 131.3 | 43.3 |
| 28.7 to 31.3 | 1.9 | 13.2 | 35.2 | 58.1 | 82.3 | 28.0 |
| 31.3 to 33.9 | 1.2 | 8.5 | 19.8 | 33.2 | 48.6 | 16.6 |
| 33.9 to 36.5 | 0.6 | 3.2 | 8.1 | 13.3 | 19.1 | 6.5 |
| 36.5 to 39.1 | 0.6 | 3.8 | 7.9 | 13.7 | 19.7 | 6.4 |
| 39.1 to 41.8 | 2.6 | 11.0 | 27.0 | 50.0 | 70.9 | 20.8 |
| 41.8 to 44.4 | 3.6 | 16.1 | 38.6 | 67.3 | 91.0 | 27.1 |
| 44.4 to 47.0 | 3.4 | 14.6 | 36.7 | 66.1 | 87.0 | 24.7 |
| 47.0 to 49.6 | 0.3 | 1.0 | 2.5 | 5.4 | 6.4 | 1.8 |
| 60.0 to 62.6 | 0.6 | 3.0 | 7.4 | 13.2 | 16.8 | 5.0 |
| 62.6 to 65.2 | 0.3 | 1.3 | 3.4 | 5.8 | 7.8 | 2.4 |
| 65.2 to 67.9 | 0.5 | 2.6 | 5.9 | 10.3 | 14.1 | 4.3 |
| 67.9 to 70.5 | 0.2 | 1.1 | 3.1 | 5.1 | 7.0 | 2.1 |
| 78.3 to 80.9 | 0.0 | 0.6 | 1.9 | 3.3 | 4.9 | 1.5 |
| 80.9 to 83.5 | 0.0 | 0.6 | 1.6 | 2.9 | 4.2 | 1.3 |
| 83.5 to 86.1 | 0.0 | 0.5 | 1.1 | 1.6 | 3.6 | 0.9 |
| 86.1 to 88.7 | 0.0 | 0.4 | 1.3 | 1.7 | 3.1 | 0.9 |
| 88.7 to 91.3 | 0.0 | 0.5 | 1.1 | 2.1 | 3.2 | 0.9 |
| 91.3 to 93.9 | 0.0 | 0.6 | 1.8 | 2.0 | 3.6 | 1.1 |
| 93.9 to 96.6 | 0.1 | 0.7 | 1.9 | 3.2 | 4.2 | 1.4 |
| 96.6 to 99.2 | 0.1 | 0.7 | 1.7 | 2.8 | 4.1 | 1.3 |
| 99.2 to 101.8 | 0.1 | 1.2 | 3.0 | 5.5 | 8.0 | 2.3 |
| 101.8 to 104.4 | 0.2 | 1.4 | 3.6 | 6.4 | 10.2 | 2.8 |
| 104.4 to 107.0 | 0.1 | 0.7 | 2.0 | 3.9 | 6.0 | 1.6 |
| 107.0 to 109.6 | 0.0 | 0.2 | 0.4 | 0.7 | 1.0 | 0.3 |
| 109.6 to 112.2 | 0.0 | 0.4 | 0.9 | 1.6 | 2.1 | 0.6 |
| 112.2 to 114.8 | 0.6 | 3.6 | 9.3 | 15.8 | 22.2 | 6.0 |
| 114.8 to 117.4 | 0.8 | 3.7 | 9.3 | 17.2 | 23.0 | 6.0 |
| 117.4 to 120.0 | 0.6 | 3.2 | 8.2 | 14.6 | 20.8 | 5.1 |
| 120.0 to 122.7 | 0.3 | 1.3 | 3.7 | 6.3 | 8.5 | 2.2 |
| 122.7 to 125.3 | 0.1 | 0.6 | 1.5 | 2.5 | 3.6 | 0.9 |
| 125.3 to 127.9 | 0.0 | 0.0 | 0.0 | 0.1 | 0.0 | 0.0 |

These are the peaks of the mean spectrum at 20 K. A peak is a bin, 1.30 meV wide, that stands over three combined standard errors above the dip between it and any higher one. The search starts after the first bin that lies wholly above 0.1 THz, and at most the ten highest are listed.

| Energy (meV) | THz | S (fm² per meV and atom) | Standard error of S over ten batches of directions |
| --- | --- | --- | --- |
| 4.6 | 1.10 | 0.2157 | ±0.0037 |
| 8.5 | 2.05 | 0.1730 | ±0.0028 |
| 21.5 | 5.21 | 0.0834 | ±0.0010 |
| 28.1 | 6.78 | 0.0866 | ±0.0019 |
| 32.0 | 7.73 | 0.0358 | ±0.0008 |
| 43.7 | 10.57 | 0.0552 | ±0.0010 |
| 62.0 | 14.99 | 0.0129 | ±0.0003 |
| 67.2 | 16.25 | 0.0102 | ±0.0003 |
| 103.7 | 25.08 | 0.0059 | ±0.0003 |
| 115.5 | 27.92 | 0.0151 | ±0.0002 |

## Limits

As a test, six supercells were drawn from the harmonic phonons' own distribution of displacements, with zero-point motion. This is the rms force that the harmonic constants miss in them, as a share of the whole, at the first of 100, 300 and 600 K where it passes 40%. The test's supercell is smaller than the phonons', and has harmonic constants of its own. A large share need not shift an element's mean frequency much.

| T (K) | All atoms of ordering F1-1 | O | K | V | Rb | Ag |
| --- | --- | --- | --- | --- | --- | --- |
| 300 | 31% | 34% | 38% | 27% | 39% | 58% |
| 600 | 46% | 51% | 48% | 38% | 51% | 73% |

| T (K) | All atoms of ordering F1-3 | O | K | V | Rb | Ag |
| --- | --- | --- | --- | --- | --- | --- |
| 300 | 29% | 32% | 45% | 24% | 41% | 51% |
| 600 | 45% | 50% | 59% | 36% | 52% | 68% |

| T (K) | All atoms of ordering F1-11 | O | K | V | Rb | Ag |
| --- | --- | --- | --- | --- | --- | --- |
| 300 | 31% | 35% | 38% | 26% | 38% | 54% |
| 600 | 46% | 52% | 52% | 36% | 55% | 76% |

The bars cover the sampling alone. Incoherent scattering, absorption, scattering by several phonons and the modes' widths are left out, as is which Q and E an instrument can reach. With the force constants interpolated between the supercell's own wave vectors, ordering F1-3 has imaginary modes down to 0.46i THz, which are left out of any sum that meets them. At q = (−1/7, −1/7, −1/7) in the conventional cell's reciprocal axes, interpolation gives 0.46i THz, and a supercell that holds that wave vector gives 0.35 THz. So that mode is an artefact of the interpolation. False softness tends to overstate the atoms' thermal motion, and makes other values that hang on the lowest modes less sure. In ordering F1-1 46% of the rms force at 600 K isn't harmonic, so its values at that temperature and above are rough. For Ag in ordering F1-1 58% of the rms force isn't harmonic at 300 K, so that element's motion is rough from there. In ordering F1-3 45% of the rms force at 600 K isn't harmonic, so its values at that temperature and above are rough. For Ag in ordering F1-3 51% of the rms force isn't harmonic at 300 K, so that element's motion is rough from there. In ordering F1-11 46% of the rms force at 600 K isn't harmonic, so its values at that temperature and above are rough. For Ag in ordering F1-11 54% of the rms force isn't harmonic at 300 K, so that element's motion is rough from there. No separate long-range electric term is added to the phonons, so the splitting of longitudinal from transverse optical modes is missing at Γ and rough near it.
